# Photoelasticity: Zn3Ag2As2O9, polymorph S1

The nominal charges in Zn3Ag2As2O9 are Zn +2, Ag +1, As +5 and O -2.

The modes are from r²SCAN+rVV10, and the response to a field from r²SCAN, in our DFT code.

A strain changes the refractive indices. The photoelastic tensor p is the slope of the inverse of ε∞ against the strain.

The relaxed cell was strained in each of the six ways, in both senses, with the atoms held at their fractional places. The stress in GPa, positive in tension, and the forces in eV/Å are from r²SCAN+rVV10 on a mesh of 6×6×6 k-points. ε∞ is from r²SCAN on a mesh of 5×5×4. That was only the starting mesh: at a gap of 1.32 eV our DFT code was left to choose the final one, which needn't settle ε∞ itself, and a finer start needn't end on a finer mesh. Shears are engineering strains, and tensors are listed as xx, yy, zz, yz, xz and xy. Our DFT code returned:

```
strain xx +1%
stress 2.8568 0.7749 0.9068 0.1259 0.1969 -0.0900
ε∞ 3.952383 3.921363 3.984272 -0.002870 0.085579 0.005529
O1 0.07307 -0.06023 0.02237
O2 -0.03583 0.01775 -0.01867
O3 0.01137 -0.01253 -0.00344
O4 -0.07238 0.04450 0.00868
O5 -0.12820 0.04204 0.04547
O6 0.01808 -0.04827 0.01606
O7 0.23547 -0.13811 -0.07247
O8 0.42317 0.04718 0.04596
O9 -0.15739 -0.12602 -0.02770
Zn1 0.01476 0.03971 -0.05379
Zn2 -0.06821 0.01008 -0.03570
Zn3 0.01855 0.06125 0.02879
As1 -0.26200 -0.11389 -0.05237
As2 -0.07549 0.22573 0.12925
Ag1 -0.03790 0.01770 -0.01647
Ag2 0.04292 -0.00686 -0.01597

strain xx -1%
stress -3.1139 -0.8729 -1.0079 -0.1397 -0.2247 0.1039
ε∞ 3.887002 3.910122 3.963078 -0.003874 0.080533 0.004220
O1 -0.08696 0.06695 -0.02688
O2 0.04181 -0.01869 0.01194
O3 -0.01866 0.01783 0.00644
O4 0.07712 -0.04372 -0.01096
O5 0.13407 -0.05034 -0.04934
O6 -0.02285 0.04974 -0.01727
O7 -0.25955 0.15419 0.07706
O8 -0.47778 -0.05502 -0.05518
O9 0.17067 0.14014 0.03203
Zn1 -0.01355 -0.04373 0.06165
Zn2 0.08137 -0.00921 0.04264
Zn3 -0.01600 -0.06855 -0.03233
As1 0.30806 0.12456 0.06050
As2 0.08521 -0.24974 -0.13670
Ag1 0.04713 -0.02219 0.02005
Ag2 -0.05009 0.00780 0.01635

strain yy +1%
stress 0.7773 2.6285 0.8782 -0.1654 0.0178 -0.0909
ε∞ 3.924731 3.944415 3.986885 -0.006952 0.080801 0.003456
O1 -0.06588 0.17139 -0.03697
O2 0.00420 -0.01623 -0.00843
O3 -0.00280 -0.03797 -0.00550
O4 -0.07094 -0.17581 0.10864
O5 -0.15000 0.22197 0.09569
O6 -0.01381 0.33258 -0.11635
O7 0.05329 -0.08926 -0.02962
O8 0.00244 -0.01502 -0.00933
O9 -0.07332 -0.04327 -0.01865
Zn1 0.01691 -0.16197 0.01374
Zn2 0.07917 0.02331 0.00823
Zn3 0.01507 -0.00970 0.01943
As1 0.18751 -0.03027 -0.23223
As2 0.02215 -0.17279 0.21335
Ag1 0.02452 -0.02370 0.02017
Ag2 -0.02852 0.02674 -0.02215

strain yy -1%
stress -0.8703 -2.8720 -0.9757 0.1813 -0.0230 0.1064
ε∞ 3.913960 3.887912 3.960186 -0.000058 0.085152 0.006225
O1 0.07028 -0.19333 0.04204
O2 -0.00475 0.01762 0.00024
O3 0.00320 0.04130 0.00984
O4 0.07954 0.19538 -0.12383
O5 0.16877 -0.24158 -0.10445
O6 0.01294 -0.37100 0.13347
O7 -0.06077 0.09137 0.03085
O8 -0.00778 0.01381 0.00814
O9 0.08305 0.03585 0.01926
Zn1 -0.01912 0.18617 -0.01648
Zn2 -0.08543 -0.02581 -0.01161
Zn3 -0.01753 0.01991 -0.01791
As1 -0.20329 0.03132 0.25411
As2 -0.02248 0.20159 -0.22568
Ag1 -0.02586 0.02729 -0.01980
Ag2 0.02921 -0.02989 0.02182

strain zz +1%
stress 0.9104 0.8810 2.6396 0.0959 0.1542 0.0652
ε∞ 3.920867 3.920185 3.995369 -0.002967 0.087885 0.005277
O1 0.00144 -0.01444 0.00530
O2 -0.02413 0.03111 0.48830
O3 -0.09078 -0.08896 -0.36930
O4 -0.02204 -0.05178 0.08133
O5 -0.00786 0.00488 0.02060
O6 0.01522 0.02683 -0.00994
O7 0.01281 -0.02037 -0.01745
O8 -0.02453 -0.03721 -0.05893
O9 -0.00581 -0.00891 0.01510
Zn1 0.03465 0.04264 0.03173
Zn2 -0.01588 0.00750 0.01167
Zn3 0.01867 0.03331 -0.01300
As1 0.09913 0.11496 0.27510
As2 -0.03537 -0.03518 -0.41719
Ag1 0.01622 -0.00663 -0.01742
Ag2 0.02824 0.00226 -0.02590

strain zz -1%
stress -1.0041 -0.9726 -2.9092 -0.1127 -0.1622 -0.0754
ε∞ 3.917419 3.910803 3.951346 -0.003757 0.078457 0.004257
O1 -0.00060 0.01768 -0.00677
O2 0.02225 -0.03434 -0.54839
O3 0.10559 0.10254 0.40501
O4 0.02281 0.05924 -0.08515
O5 0.01103 -0.01139 -0.02141
O6 -0.01482 -0.03045 0.00677
O7 -0.01706 0.02334 0.01703
O8 0.02461 0.03984 0.06355
O9 0.01030 0.01239 -0.01407
Zn1 -0.03764 -0.04825 -0.03856
Zn2 0.01813 -0.00767 -0.01561
Zn3 -0.01989 -0.03655 0.01744
As1 -0.11248 -0.12603 -0.31031
As2 0.03774 0.03604 0.48018
Ag1 -0.01916 0.00599 0.02112
Ag2 -0.03085 -0.00234 0.02918

strain yz +2%
stress 0.2251 -0.4189 0.1577 1.5744 0.1635 0.0942
ε∞ 3.925173 3.910196 3.978661 0.017436 0.083611 0.006880
O1 -0.06444 -0.09854 -0.02989
O2 -0.02332 0.05391 0.05230
O3 -0.03850 -0.07754 -0.16650
O4 0.10875 0.26139 -0.21378
O5 -0.12072 0.16618 0.11226
O6 -0.01069 -0.24354 0.16374
O7 0.15834 -0.03010 -0.08282
O8 -0.00822 -0.01455 -0.04375
O9 -0.16760 -0.02585 -0.10452
Zn1 0.01541 0.01725 0.10398
Zn2 0.00363 0.04712 0.02066
Zn3 0.07634 0.01110 0.05304
As1 0.05123 -0.47827 0.21721
As2 0.02690 0.39349 -0.06069
Ag1 0.00275 0.01526 -0.02014
Ag2 -0.00988 0.00273 -0.00108

strain yz -2%
stress -0.3056 0.2747 -0.2584 -1.5533 -0.1600 -0.1031
ε∞ 3.914683 3.923537 3.970538 -0.024204 0.082307 0.002703
O1 0.07020 0.10064 0.03165
O2 0.02068 -0.05025 -0.06401
O3 0.04076 0.08568 0.18049
O4 -0.09687 -0.23037 0.19403
O5 0.13463 -0.18411 -0.11789
O6 0.00985 0.21969 -0.15620
O7 -0.16499 0.02950 0.08460
O8 0.00577 0.01544 0.04738
O9 0.17433 0.02754 0.10627
Zn1 -0.01625 -0.01960 -0.10664
Zn2 -0.00551 -0.04906 -0.01723
Zn3 -0.07991 -0.01294 -0.05807
As1 -0.07033 0.46100 -0.19961
As2 -0.02797 -0.37671 0.05283
Ag1 -0.00607 -0.00956 0.01916
Ag2 0.01167 -0.00688 0.00327

strain xz +2%
stress 0.3490 -0.0057 0.2629 0.1544 1.4581 0.3128
ε∞ 3.937003 3.916946 3.995129 -0.001126 0.094540 0.009504
O1 0.01503 -0.06189 -0.00008
O2 0.03137 -0.02342 -0.00226
O3 -0.07754 -0.01865 -0.25121
O4 0.04702 0.09481 -0.05111
O5 0.09907 -0.12025 -0.06568
O6 -0.03385 0.00128 -0.00197
O7 -0.13079 0.15198 0.08010
O8 0.07643 -0.00154 0.04365
O9 -0.07930 -0.16913 -0.09505
Zn1 -0.12152 0.01437 0.02501
Zn2 -0.09496 0.02656 -0.03093
Zn3 0.07904 0.05878 0.03717
As1 -0.09687 0.04049 0.24588
As2 0.34043 0.00969 0.00621
Ag1 -0.02924 0.01013 0.04215
Ag2 -0.02435 -0.01318 0.01813

strain xz -2%
stress -0.4926 -0.0874 -0.3694 -0.1692 -1.4720 -0.3155
ε∞ 3.903202 3.915632 3.953550 -0.005308 0.072135 0.000192
O1 -0.01911 0.06989 -0.00034
O2 -0.03121 0.01959 -0.00195
O3 0.08283 0.02597 0.26539
O4 -0.04930 -0.09021 0.05037
O5 -0.09342 0.11214 0.06303
O6 0.03333 0.00079 0.00371
O7 0.12398 -0.13977 -0.08135
O8 -0.08011 -0.00049 -0.04907
O9 0.08445 0.18460 0.09209
Zn1 0.12115 -0.02585 -0.01640
Zn2 0.10421 -0.02815 0.03487
Zn3 -0.08134 -0.06521 -0.04682
As1 0.09639 -0.03849 -0.25212
As2 -0.34187 -0.02399 -0.01072
Ag1 0.02712 -0.01361 -0.03655
Ag2 0.02287 0.01279 -0.01413

strain xy +2%
stress -0.2730 -0.2697 0.0975 0.0907 0.3091 1.5805
ε∞ 3.921364 3.917424 3.975862 0.000333 0.087881 0.026769
O1 -0.08120 -0.09911 -0.06347
O2 0.03502 0.01600 -0.01821
O3 -0.03510 -0.00901 -0.04886
O4 0.01112 -0.19086 0.10707
O5 0.17102 -0.38263 -0.14692
O6 -0.00285 0.02036 -0.00865
O7 -0.34115 0.18636 0.15944
O8 0.10390 0.07755 -0.00409
O9 -0.28998 -0.18865 -0.15621
Zn1 0.06746 0.02829 0.03777
Zn2 -0.03203 0.09056 0.00835
Zn3 0.11727 0.05066 0.06355
As1 -0.22428 0.38943 0.07794
As2 0.46522 0.01533 0.00448
Ag1 0.04022 0.03253 0.00307
Ag2 -0.00465 -0.03679 -0.01526

strain xy -2%
stress 0.1152 0.1246 -0.1832 -0.1069 -0.3195 -1.5505
ε∞ 3.918671 3.915626 3.972177 -0.006983 0.078158 -0.016661
O1 0.09090 0.10672 0.07060
O2 -0.03796 -0.01627 0.00967
O3 0.03367 0.01048 0.05338
O4 0.00335 0.18888 -0.11282
O5 -0.14769 0.36130 0.13344
O6 -0.00474 -0.01948 0.00945
O7 0.31158 -0.16678 -0.15153
O8 -0.11705 -0.08005 0.00513
O9 0.31567 0.21025 0.16432
Zn1 -0.06447 -0.02994 -0.03221
Zn2 0.01491 -0.08725 -0.01228
Zn3 -0.11772 -0.06312 -0.07133
As1 0.21182 -0.36954 -0.06012
As2 -0.46193 -0.04811 -0.01988
Ag1 -0.03934 -0.03365 -0.00535
Ag2 0.00899 0.03658 0.01954
```

For the strain xx, ε∞ xx has the slope (3.952383 − 3.887002)/0.02 = 3.2691. The slope of the inverse is −ε∞⁻¹ (slope) ε∞⁻¹. Here and for the indices, ε∞ is the unstrained one of the permittivity's run, from a mesh of 5×5×4, whose xx, yy, zz, yz, xz and xy are 3.9172, 3.9137, 3.9701, -0.0033, 0.0830, 0.0048. With the light's pairs xx, yy, zz, yz, xz and xy as rows and the strains as columns, and averaged over the symmetry, p with the atoms held is:

```
-0.213  -0.036  -0.010  -0.017  -0.054  -0.004
-0.037  -0.184  -0.031   0.022  -0.002  -0.003
-0.067  -0.085  -0.139  -0.013  -0.065  -0.005
-0.003   0.022  -0.003  -0.067  -0.006  -0.010
-0.010   0.017  -0.027  -0.001  -0.034  -0.015
-0.004   0.009  -0.003  -0.005  -0.015  -0.071
```

The strain's forces shift the atoms by the inverse of the force constants times those forces, and the Raman tensors turn the shifts into a further change of ε∞, 4π/V times their product. That adds:

```
 0.191   0.102   0.099   0.025  -0.019   0.009
 0.100   0.180   0.091   0.004  -0.022  -0.001
 0.138   0.104   0.188   0.018  -0.006   0.011
-0.007  -0.011   0.002   0.025   0.002   0.006
-0.030  -0.004  -0.017  -0.002   0.019   0.002
 0.009  -0.010   0.008  -0.005   0.004   0.032
```

So the whole tensor is:

```
-0.022   0.067   0.089   0.008  -0.072   0.005
 0.064  -0.004   0.060   0.025  -0.024  -0.004
 0.072   0.019   0.049   0.005  -0.071   0.006
-0.010   0.011   0.000  -0.042  -0.004  -0.004
-0.041   0.013  -0.044  -0.003  -0.014  -0.014
 0.005  -0.002   0.005  -0.010  -0.011  -0.039
```

The strain xx was repeated from a mesh of 7×7×6, which returned these values of ε∞ for its two senses:

```
3.951439 3.920436 3.983294 -0.002813 0.085563 0.005513
3.886320 3.909316 3.962279 -0.003841 0.080558 0.004252
```

Its largest entry is p₁₃ = 0.089. The tests of the frequencies move the ions' part by up to 0.0001, and the Raman tensors' error by up to 0.0104. That repeat moves its column by up to 0.0008. In quadrature, and rounded up, that is ±0.011. The cutoff and the size of the strains weren't tested.

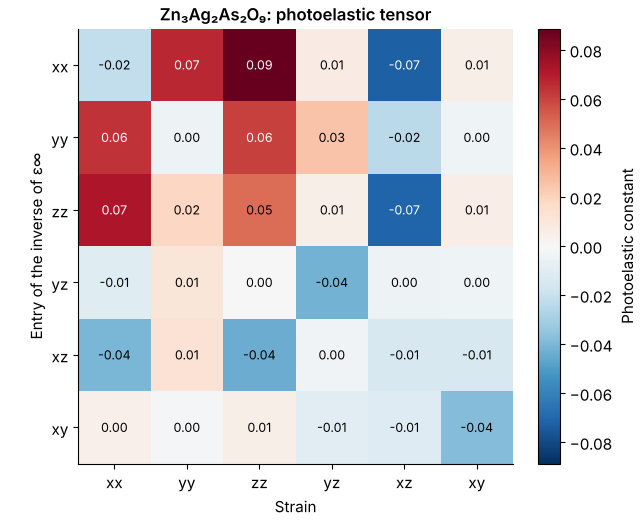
The photoelastic constants of polymorph S1 of Zn3Ag2As2O9, with the atoms free: the change of each entry of the inverse of ε∞ for each strain.

The same stresses and forces give the elastic constants in GPa, with the atoms free:

```
142.0   84.8   79.3   -3.5   36.6   -6.9
 84.8  140.1   84.3   -3.5   22.4    3.8
 79.3   84.3  143.7   -3.3   19.4   -0.3
 -3.5   -3.5   -3.3   38.9    3.7    5.9
 36.6   22.4   19.4    3.7   33.6    0.5
 -6.9    3.8   -0.3    5.9    0.5   22.8
```

Their inverse gives the strains for a pressure of 1 GPa as -0.6352, -0.3208, -0.3122, -0.2012, 1.1098, -0.1164%. Through p, ε∞ then changes by 0.01788, 0.01368 and 0.02306 along x, y and z, and over 2n that is 0.00452, 0.00346 and 0.00579 in the index for each GPa.

Sound bends light in proportion to n⁶p²/ρv³. The density ρ is 5845 kg/m³, and the speed v of a compression along each axis, taken as √(C/ρ) with that axis's own constant, is 4928, 4896 and 4958 m/s. With the light's polarisation as rows and the sound's direction as columns, the figures in 10⁻¹⁵ s³/kg are:

```
0.04  0.39  0.66
0.35  0.00  0.31
0.46  0.03  0.21
```

That leaves out the coupling to shear waves along an axis of low symmetry.

The error bars are numerical, and rounded up. They leave out the functional's own error, which is usually the larger, and all effects of temperature.

These are this log's own runs. The modes and the unstrained crystal's tensors are from those of the earlier logs, whose wall times name their builds.

```
Our DFT code, r²SCAN+rVV10, the stress and forces of a strained cell: 16 atoms (P1 at rest), 6×6×6 k-points, 500 eV, 11 s (median of 12 runs) on one NVIDIA H100 GPU
Our DFT code, r²SCAN, ε∞ of a strained cell: 16 atoms (P1 at rest), 5×5×4 k-points, 500 eV, 109 s (median of 12 runs) on one NVIDIA H100 GPU; the unmoved cell's ε∞ took 6 s, but in a newer build
Our DFT code, r²SCAN, ε∞ of a strained cell, from a finer mesh: 16 atoms (P1 at rest), 7×7×6 k-points, 500 eV, 155 s (median of 2 runs) on one NVIDIA H100 GPU
```
